# The search for the structures of K3Np5Br28

The nominal charges in K3Np5Br28 are K +1, Np +5 and Br -1. A search relaxed 11736 starts, in cells of up to 36 atoms, and found 999 distinct states, numbered from the lowest. These energies come from the open learned potential PET-OMat (pet-omat-s v1.0.0), an open potential that learned PBE, not from DFT, and are for static structures at zero pressure. They are in meV per atom above the lowest state. A structure is given by its space group, its conventional cell in Å and degrees, and one atom of each site, with its Wyckoff position and fractional coordinates. Wave vectors and meshes refer to the primitive cell that was calculated, which isn't always the one printed. An atom's neighbours are those within 1.2 times the distance of its nearest, with each distance scaled by the two atoms' covalent radii, and any within the sum of those radii.

## The course of the search

Of the states, 171 lie within 5 meV/atom of the lowest, 264 within 10, 320 within 25, 538 within 50 and 977 within 100. After the first search, 3 more lineages each began from starts of their own, and then all were merged. Before the merger the first search ended at +2.9 meV/atom, and the others at +0.6, +2.1 and +1.6. No start reached the lowest state directly: it came from changing or reordering another, so a lower state may well exist. Within 50 meV/atom of it, starts reached 536 states, 278 of them only once and 61 twice. By the Chao1 estimate about 621 more in that range were missed.

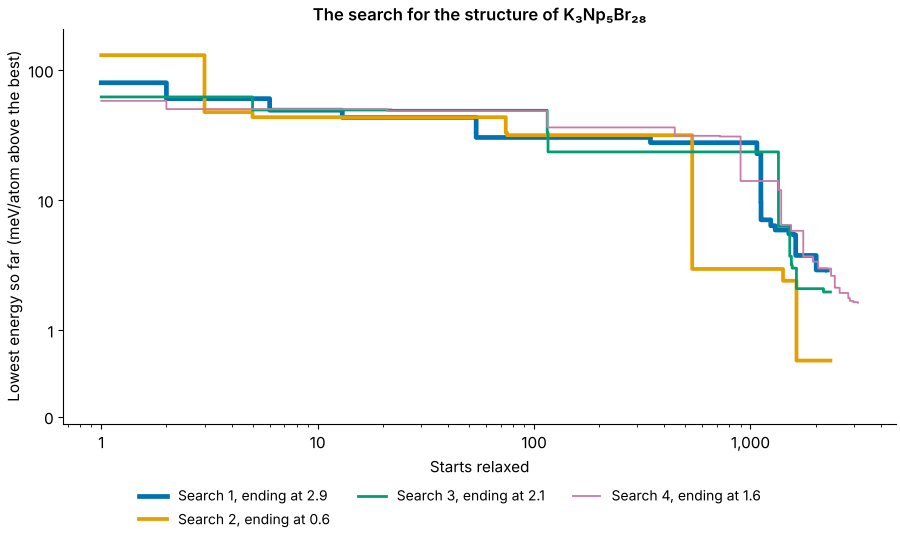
The lowest energy against the number of starts in 4 independent searches, which ended at 2.9, 0.6, 2.1 and 1.6 meV/atom above the lowest state. The curves use each state's final energy, so a curve can fall below the end that its search recorded. They were then merged, and 1,650 more starts, not shown, lowered it by 0.6 meV/atom. The energy axis is linear up to 1 meV/atom and logarithmic above.

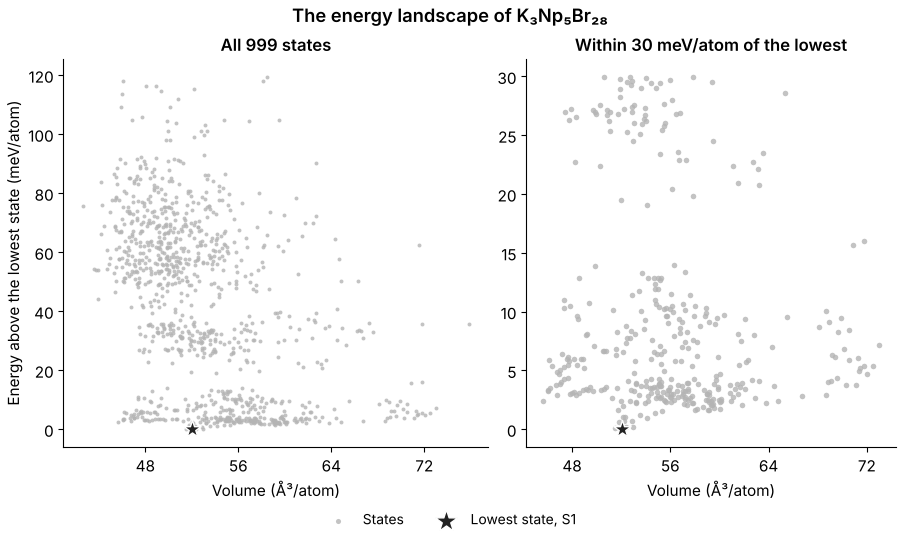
The energy and volume of the 999 states that the search relaxed fully, of which 370 lie within 30 meV/atom of the lowest. The lowest, S1, has space group P1 and 52.02 Å³/atom. Only the lower starts were followed to the end, so high states are under-counted.

## The low-lying structures

S1, with 36 atoms in the cell that was calculated:
P1; a 7.641, b 15.195, c 16.184, α 93.4, β 90.9, γ 93.0
K 0.233 0.091 0.484
K 0.211 0.619 0.496
K 0.170 0.091 0.127
Np 0.668 0.099 0.950
Np 0.181 0.350 0.325
Np 0.683 0.118 0.683
Np 0.195 0.850 0.305
Np 0.729 0.629 0.673
Br 0.366 0.002 0.934
Br 0.971 0.197 0.963
Br 0.794 0.983 0.051
Br 0.529 0.205 0.068
Br 0.544 0.208 0.825
Br 0.909 0.754 0.260
Br 0.382 0.208 0.310
Br 0.567 0.765 0.738
Br 0.011 0.999 0.306
Br 0.798 0.578 0.822
Br 0.941 0.265 0.223
Br 0.803 0.007 0.807
Br 0.893 0.493 0.606
Br 0.982 0.489 0.342
Br 0.482 0.951 0.353
Br 0.828 0.021 0.560
Br 0.427 0.532 0.668
Br 0.022 0.281 0.454
Br 0.275 0.870 0.146
Br 0.975 0.220 0.703
Br 0.338 0.417 0.197
Br 0.388 0.014 0.667
Br 0.120 0.837 0.466
Br 0.032 0.725 0.677
Br 0.662 0.682 0.521
Br 0.423 0.433 0.427
Br 0.375 0.704 0.307
Br 0.545 0.232 0.582
K has 8 Br at 3.36–3.91 Å; Np has 6 Br at 2.63–2.87 Å.
Volume 52.02 Å³/atom. Energy 0.0 meV/atom.
By those neighbours, the K polyhedra share corners and edges with one another and form isolated groups; the Np polyhedra share edges with one another and form isolated groups. All the bonds between cations and anions together form a three-dimensional network.

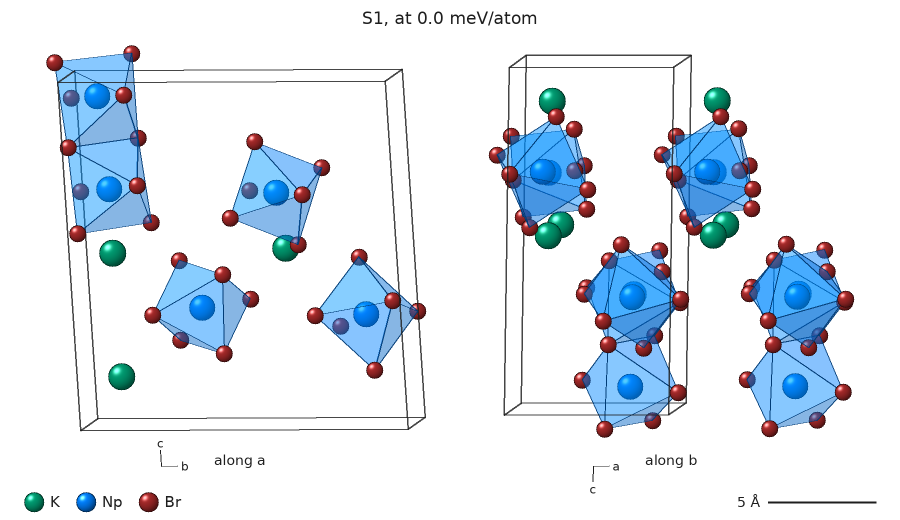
S1, at 0.0 meV/atom, seen along a (left) and along b (right), with its conventional cell outlined. Polyhedra are drawn round Np, and the bonds of K are left out.

S2, with 36 atoms in the cell that was calculated:
P1; a 7.728, b 15.037, c 16.032, α 90.2, β 90.4, γ 95.4
K 0.184 0.082 0.512
K 0.189 0.610 0.502
K 0.172 0.097 0.133
Np 0.663 0.106 0.957
Np 0.184 0.355 0.320
Np 0.679 0.093 0.686
Np 0.189 0.852 0.316
Np 0.697 0.606 0.680
Br 0.353 0.011 0.949
Br 0.974 0.201 0.960
Br 0.767 0.999 0.077
Br 0.532 0.223 0.060
Br 0.566 0.206 0.816
Br 0.486 0.954 0.328
Br 0.382 0.218 0.309
Br 0.558 0.731 0.765
Br 0.178 0.843 0.485
Br 0.765 0.525 0.820
Br 0.953 0.270 0.215
Br 0.785 0.996 0.828
Br 0.838 0.479 0.593
Br 0.983 0.489 0.334
Br 0.890 0.752 0.307
Br 0.796 0.976 0.579
Br 0.387 0.512 0.672
Br 0.014 0.275 0.449
Br 0.357 0.704 0.313
Br 0.990 0.188 0.688
Br 0.348 0.434 0.193
Br 0.369 0.997 0.690
Br 0.015 0.001 0.322
Br 0.007 0.700 0.686
Br 0.627 0.688 0.537
Br 0.415 0.438 0.426
Br 0.201 0.864 0.150
Br 0.560 0.201 0.569
K has 7 or 8 Br at 3.39–3.64 Å; Np has 6 Br at 2.63–2.87 Å.
Volume 51.52 Å³/atom. Energy +0.1 meV/atom.
By those neighbours, the K polyhedra share corners with one another and form isolated groups; the Np polyhedra share edges with one another and form isolated groups. All the bonds between cations and anions together form a three-dimensional network.

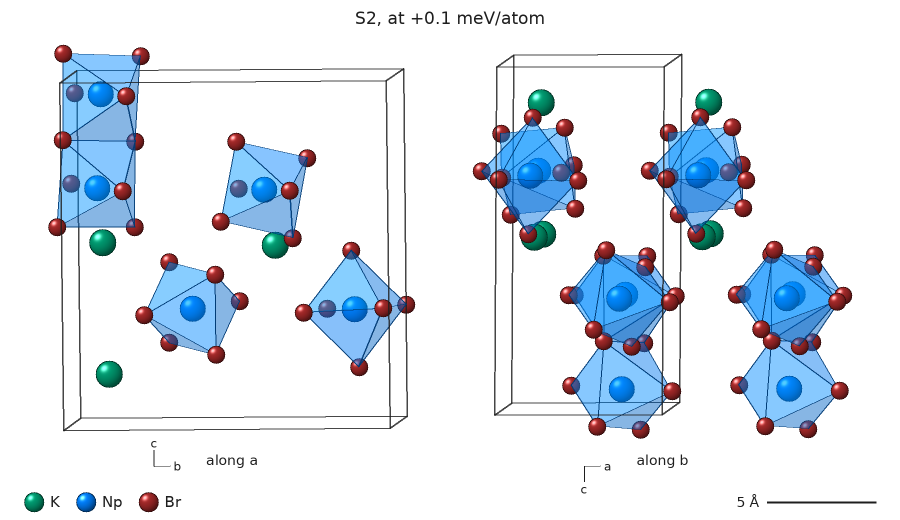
S2, at +0.1 meV/atom, seen along a (left) and along b (right), with its conventional cell outlined. Polyhedra are drawn round Np, and the bonds of K are left out.

S3, with 36 atoms in the cell that was calculated:
P1; a 7.606, b 15.560, c 16.121, α 88.8, β 89.6, γ 89.6
K 0.791 0.900 0.496
K 0.825 0.395 0.491
K 0.799 0.895 0.131
Np 0.305 0.891 0.949
Np 0.819 0.648 0.320
Np 0.300 0.893 0.680
Np 0.806 0.146 0.307
Np 0.308 0.384 0.669
Br 0.600 0.984 0.945
Br 0.011 0.798 0.952
Br 0.165 0.998 0.061
Br 0.453 0.781 0.060
Br 0.438 0.792 0.815
Br 0.034 0.206 0.197
Br 0.618 0.793 0.314
Br 0.484 0.250 0.726
Br 0.979 0.993 0.311
Br 0.231 0.428 0.822
Br 0.034 0.717 0.204
Br 0.168 0.993 0.814
Br 0.128 0.520 0.610
Br 0.021 0.507 0.328
Br 0.577 0.084 0.419
Br 0.153 0.001 0.567
Br 0.600 0.477 0.673
Br 0.014 0.717 0.439
Br 0.603 0.089 0.185
Br 0.006 0.800 0.684
Br 0.628 0.580 0.203
Br 0.594 0.987 0.677
Br 0.009 0.201 0.429
Br 0.015 0.291 0.664
Br 0.383 0.340 0.513
Br 0.603 0.581 0.435
Br 0.636 0.297 0.305
Br 0.445 0.785 0.570
K has 8 Br at 3.39–3.76 Å; Np has 6 Br at 2.63–2.87 Å.
Volume 52.98 Å³/atom. Energy +0.2 meV/atom.
By those neighbours, the K polyhedra share edges with one another and form isolated groups; the Np polyhedra share edges with one another and form isolated groups. All the bonds between cations and anions together form a three-dimensional network.

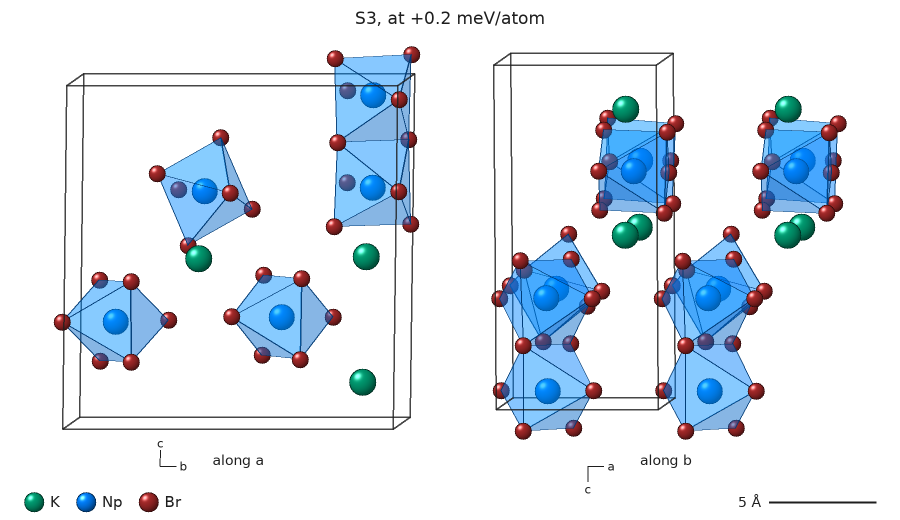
S3, at +0.2 meV/atom, seen along a (left) and along b (right), with its conventional cell outlined. Polyhedra are drawn round Np, and the bonds of K are left out.

S4, with 36 atoms in the cell that was calculated:
P1; a 7.667, b 15.348, c 16.061, α 86.3, β 89.5, γ 89.5
K 0.789 0.102 0.506
K 0.841 0.606 0.504
K 0.792 0.086 0.875
Np 0.290 0.089 0.055
Np 0.809 0.346 0.681
Np 0.302 0.106 0.324
Np 0.806 0.841 0.700
Np 0.336 0.628 0.324
Br 0.585 0.993 0.062
Br 0.996 0.184 0.051
Br 0.144 0.974 0.957
Br 0.428 0.194 0.931
Br 0.429 0.198 0.176
Br 0.017 0.775 0.817
Br 0.612 0.200 0.684
Br 0.493 0.760 0.244
Br 0.977 0.995 0.698
Br 0.240 0.570 0.181
Br 0.012 0.271 0.800
Br 0.168 0.994 0.203
Br 0.176 0.494 0.406
Br 0.010 0.489 0.675
Br 0.592 0.910 0.582
Br 0.168 0.003 0.451
Br 0.630 0.535 0.321
Br 0.015 0.280 0.564
Br 0.589 0.897 0.818
Br 0.007 0.200 0.316
Br 0.608 0.411 0.795
Br 0.598 0.010 0.331
Br 0.024 0.788 0.583
Br 0.042 0.722 0.331
Br 0.431 0.688 0.470
Br 0.606 0.421 0.561
Br 0.636 0.691 0.699
Br 0.449 0.222 0.420
K has 8 Br at 3.38–3.80 Å; Np has 6 Br at 2.63–2.86 Å.
Volume 52.39 Å³/atom. Energy +0.2 meV/atom.
By those neighbours, the K polyhedra share edges with one another and form isolated groups; the Np polyhedra share edges with one another and form isolated groups. All the bonds between cations and anions together form a three-dimensional network.

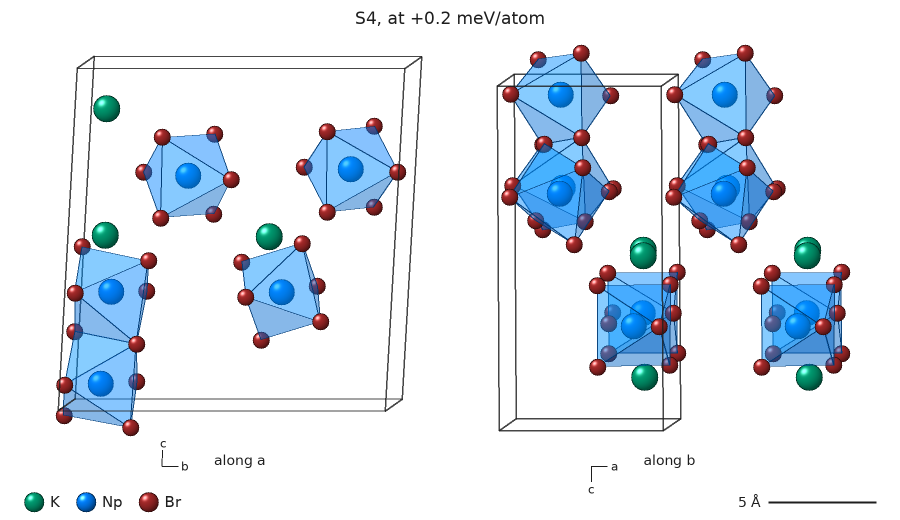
S4, at +0.2 meV/atom, seen along a (left) and along b (right), with its conventional cell outlined. Polyhedra are drawn round Np, and the bonds of K are left out.

S5, with 36 atoms in the cell that was calculated:
P1; a 7.738, b 15.220, c 15.935, α 91.4, β 91.2, γ 95.6
K 0.791 0.111 0.503
K 0.074 0.641 0.581
K 0.832 0.119 0.867
Np 0.329 0.118 0.048
Np 0.951 0.358 0.698
Np 0.294 0.111 0.320
Np 0.711 0.857 0.677
Np 0.223 0.603 0.315
Br 0.601 0.023 0.057
Br 0.057 0.214 0.044
Br 0.178 0.009 0.927
Br 0.505 0.231 0.947
Br 0.461 0.218 0.194
Br 0.616 0.914 0.828
Br 0.680 0.230 0.691
Br 0.265 0.751 0.409
Br 0.489 0.957 0.601
Br 0.527 0.643 0.248
Br 0.155 0.238 0.753
Br 0.162 0.010 0.174
Br 0.181 0.455 0.225
Br 0.225 0.481 0.703
Br 0.804 0.800 0.525
Br 0.115 0.999 0.422
Br 0.373 0.521 0.438
Br 0.023 0.317 0.539
Br 0.464 0.721 0.682
Br 0.021 0.206 0.312
Br 0.877 0.397 0.854
Br 0.565 0.014 0.325
Br 0.958 0.996 0.673
Br 0.070 0.686 0.196
Br 0.916 0.562 0.385
Br 0.749 0.478 0.642
Br 0.939 0.760 0.750
Br 0.445 0.219 0.442
K has 8 Br at 3.42–3.83 Å; Np has 6 Br at 2.63–2.86 Å.
Volume 51.85 Å³/atom. Energy +0.6 meV/atom.
By those neighbours, the K polyhedra share edges with one another and form isolated groups; the Np polyhedra share edges with one another and form isolated groups. All the bonds between cations and anions together form a three-dimensional network.

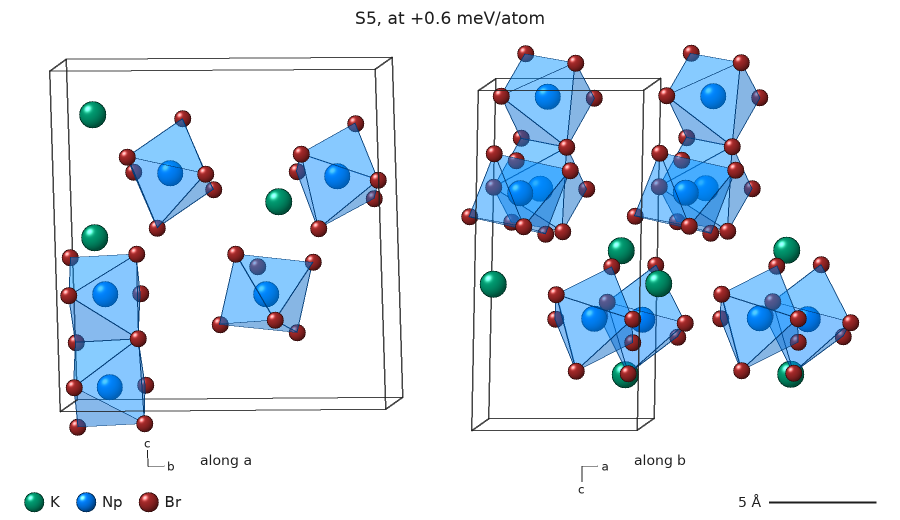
S5, at +0.6 meV/atom, seen along a (left) and along b (right), with its conventional cell outlined. Polyhedra are drawn round Np, and the bonds of K are left out.

S6, with 36 atoms in the cell that was calculated:
P1; a 7.689, b 15.217, c 16.093, α 88.6, β 90.0, γ 87.4
K 0.819 0.094 0.491
K 0.817 0.627 0.520
K 0.813 0.093 0.866
Np 0.328 0.107 0.045
Np 0.825 0.353 0.675
Np 0.324 0.103 0.315
Np 0.781 0.857 0.694
Np 0.282 0.627 0.334
Br 0.630 0.012 0.050
Br 0.024 0.200 0.042
Br 0.205 0.998 0.932
Br 0.466 0.219 0.934
Br 0.443 0.210 0.179
Br 0.499 0.960 0.718
Br 0.624 0.212 0.678
Br 0.448 0.761 0.273
Br 0.726 0.866 0.528
Br 0.194 0.583 0.183
Br 0.027 0.278 0.795
Br 0.202 0.002 0.180
Br 0.113 0.492 0.398
Br 0.027 0.492 0.670
Br 0.066 0.756 0.669
Br 0.200 0.990 0.429
Br 0.573 0.527 0.325
Br 0.028 0.276 0.561
Br 0.598 0.712 0.704
Br 0.021 0.197 0.315
Br 0.626 0.429 0.789
Br 0.628 0.010 0.312
Br 0.973 0.003 0.682
Br 0.990 0.728 0.345
Br 0.368 0.671 0.488
Br 0.623 0.428 0.555
Br 0.836 0.850 0.858
Br 0.460 0.213 0.424
K has 8 or 9 Br at 3.40–4.03 Å; Np has 6 Br at 2.63–2.87 Å.
Volume 52.23 Å³/atom. Energy +0.7 meV/atom.
By those neighbours, the K polyhedra share corners and edges with one another and form isolated groups; the Np polyhedra share edges with one another and form isolated groups. All the bonds between cations and anions together form a three-dimensional network.

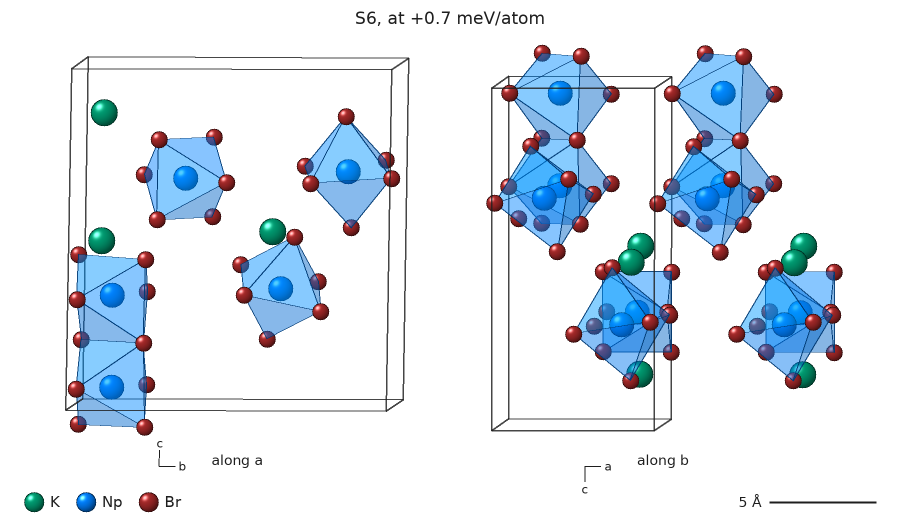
S6, at +0.7 meV/atom, seen along a (left) and along b (right), with its conventional cell outlined. Polyhedra are drawn round Np, and the bonds of K are left out.

S7, with 36 atoms in the cell that was calculated:
P1; a 7.648, b 15.488, c 16.092, α 93.2, β 90.1, γ 90.2
K 0.170 0.103 0.500
K 0.186 0.622 0.482
K 0.202 0.099 0.135
Np 0.688 0.106 0.952
Np 0.173 0.351 0.328
Np 0.673 0.106 0.682
Np 0.196 0.852 0.303
Np 0.735 0.629 0.671
Br 0.393 0.012 0.949
Br 0.981 0.200 0.952
Br 0.835 0.998 0.057
Br 0.548 0.215 0.070
Br 0.549 0.208 0.824
Br 0.042 0.800 0.162
Br 0.365 0.204 0.325
Br 0.518 0.755 0.715
Br 0.009 0.001 0.308
Br 0.840 0.621 0.826
Br 0.986 0.286 0.198
Br 0.811 0.004 0.810
Br 0.955 0.502 0.625
Br 0.978 0.495 0.331
Br 0.352 0.903 0.447
Br 0.806 0.997 0.562
Br 0.487 0.514 0.696
Br 0.947 0.281 0.432
Br 0.446 0.930 0.218
Br 0.968 0.199 0.684
Br 0.396 0.420 0.226
Br 0.377 0.013 0.682
Br 0.942 0.778 0.389
Br 0.986 0.744 0.644
Br 0.633 0.636 0.512
Br 0.359 0.416 0.457
Br 0.380 0.706 0.302
Br 0.524 0.215 0.579
K has 7 or 8 Br at 3.40–3.81 Å; Np has 6 Br at 2.63–2.86 Å.
Volume 52.87 Å³/atom. Energy +0.7 meV/atom.
By those neighbours, the K polyhedra share edges with one another and form isolated groups; the Np polyhedra share edges with one another and form isolated groups. All the bonds between cations and anions together form a three-dimensional network.

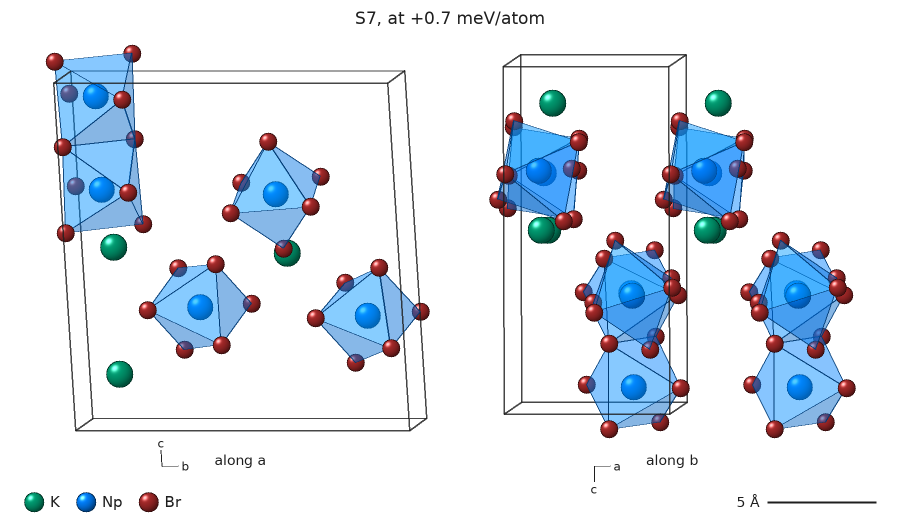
S7, at +0.7 meV/atom, seen along a (left) and along b (right), with its conventional cell outlined. Polyhedra are drawn round Np, and the bonds of K are left out.

S8, with 36 atoms in the cell that was calculated:
P1; a 11.427, b 13.849, c 14.078, α 100.7, β 98.2, γ 113.5
K 0.764 0.044 0.559
K 0.277 0.054 0.546
K 0.524 0.541 0.709
Np 0.437 0.710 0.998
Np 0.900 0.797 0.624
Np 0.152 0.344 0.460
Np 0.648 0.254 0.785
Np 0.384 0.881 0.268
Br 0.536 0.565 0.962
Br 0.673 0.872 0.032
Br 0.200 0.552 0.970
Br 0.386 0.713 0.807
Br 0.136 0.310 0.267
Br 0.287 0.558 0.489
Br 0.433 0.876 0.461
Br 0.628 0.037 0.301
Br 0.421 0.274 0.762
Br 0.782 0.468 0.812
Br 0.759 0.580 0.564
Br 0.101 0.783 0.556
Br 0.477 0.721 0.206
Br 0.145 0.723 0.235
Br 0.698 0.818 0.691
Br 0.800 0.814 0.447
Br 0.171 0.377 0.656
Br 0.927 0.359 0.436
Br 0.668 0.282 0.977
Br 0.869 0.227 0.799
Br 0.037 0.019 0.684
Br 0.999 0.784 0.800
Br 0.380 0.327 0.486
Br 0.022 0.125 0.435
Br 0.507 0.038 0.751
Br 0.624 0.223 0.585
Br 0.341 0.868 0.060
Br 0.292 0.031 0.302
K has 8 or 9 Br at 3.43–3.92 Å; Np has 6 Br at 2.63–2.87 Å.
Volume 54.13 Å³/atom. Energy +1.0 meV/atom.
By those neighbours, the K polyhedra share corners and edges with one another and form sheets; the Np polyhedra share edges with one another and form isolated groups. All the bonds between cations and anions together form a three-dimensional network.

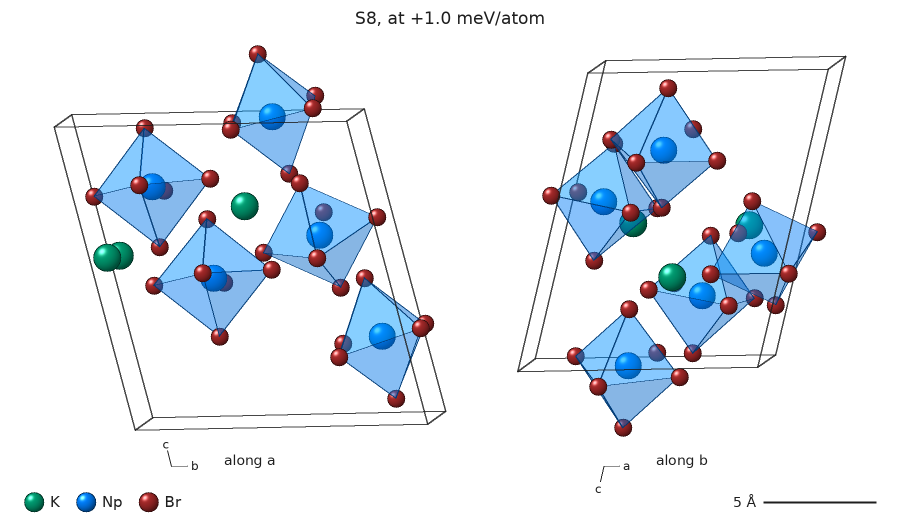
S8, at +1.0 meV/atom, seen along a (left) and along b (right), with its conventional cell outlined. Polyhedra are drawn round Np, and the bonds of K are left out.

S9, with 36 atoms in the cell that was calculated:
P1; a 7.670, b 15.340, c 16.039, α 89.5, β 89.1, γ 83.8
K 0.783 0.899 0.492
K 0.063 0.362 0.413
K 0.819 0.900 0.130
Np 0.321 0.897 0.948
Np 0.941 0.653 0.306
Np 0.298 0.893 0.678
Np 0.709 0.152 0.314
Np 0.242 0.355 0.698
Br 0.593 0.992 0.938
Br 0.048 0.801 0.957
Br 0.165 0.007 0.063
Br 0.498 0.787 0.056
Br 0.464 0.793 0.812
Br 0.607 0.106 0.163
Br 0.669 0.782 0.311
Br 0.431 0.240 0.792
Br 0.479 0.054 0.386
Br 0.180 0.459 0.827
Br 0.140 0.766 0.233
Br 0.155 0.998 0.815
Br 0.049 0.471 0.602
Br 0.215 0.529 0.302
Br 0.809 0.198 0.466
Br 0.123 0.000 0.567
Br 0.523 0.431 0.659
Br 0.040 0.704 0.456
Br 0.467 0.292 0.311
Br 0.027 0.799 0.689
Br 0.841 0.605 0.159
Br 0.569 0.991 0.670
Br 0.951 0.010 0.317
Br 0.959 0.278 0.736
Br 0.302 0.248 0.567
Br 0.745 0.540 0.381
Br 0.945 0.247 0.244
Br 0.462 0.781 0.567
K has 7 or 8 Br at 3.40–3.92 Å; Np has 6 Br at 2.63–2.87 Å.
Volume 52.11 Å³/atom. Energy +1.0 meV/atom.
By those neighbours, the K polyhedra share edges with one another and form isolated groups; the Np polyhedra share edges with one another and form isolated groups. All the bonds between cations and anions together form a three-dimensional network.

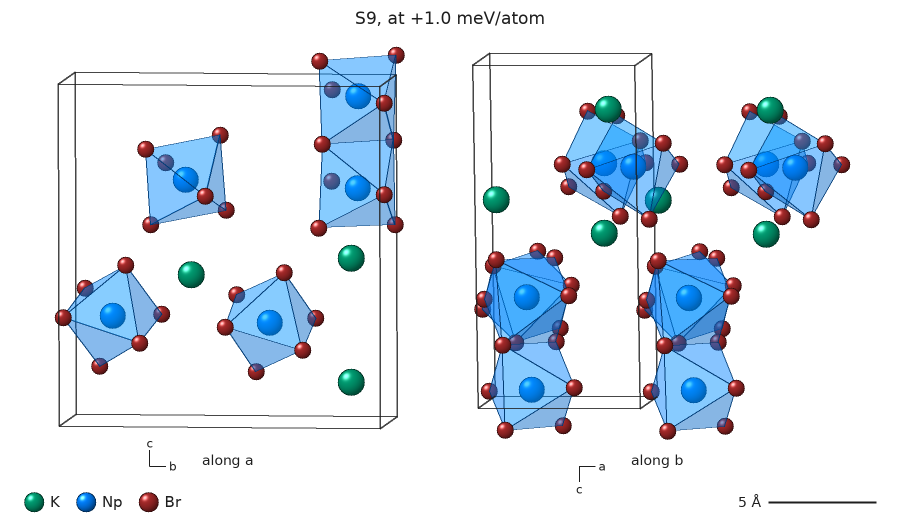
S9, at +1.0 meV/atom, seen along a (left) and along b (right), with its conventional cell outlined. Polyhedra are drawn round Np, and the bonds of K are left out.

S10, with 36 atoms in the cell that was calculated:
P1; a 7.746, b 15.250, c 16.014, α 88.9, β 89.6, γ 84.4
K 0.798 0.894 0.496
K 0.078 0.361 0.404
K 0.840 0.895 0.131
Np 0.330 0.898 0.949
Np 0.962 0.656 0.307
Np 0.307 0.894 0.678
Np 0.713 0.151 0.313
Np 0.186 0.352 0.696
Br 0.601 0.993 0.939
Br 0.059 0.801 0.956
Br 0.173 0.009 0.061
Br 0.500 0.788 0.061
Br 0.036 0.799 0.691
Br 0.613 0.097 0.164
Br 0.689 0.781 0.312
Br 0.389 0.250 0.795
Br 0.494 0.051 0.391
Br 0.070 0.446 0.824
Br 0.164 0.779 0.256
Br 0.169 0.999 0.814
Br 0.980 0.456 0.594
Br 0.238 0.534 0.304
Br 0.814 0.204 0.462
Br 0.576 0.992 0.669
Br 0.435 0.456 0.673
Br 0.031 0.690 0.466
Br 0.468 0.287 0.305
Br 0.131 0.003 0.567
Br 0.891 0.625 0.150
Br 0.471 0.794 0.814
Br 0.960 0.012 0.320
Br 0.937 0.248 0.718
Br 0.306 0.257 0.566
Br 0.761 0.532 0.359
Br 0.939 0.249 0.237
Br 0.463 0.782 0.567
K has 7 to 9 Br at 3.40–4.10 Å; Np has 6 Br at 2.63–2.87 Å.
Volume 52.28 Å³/atom. Energy +1.1 meV/atom.
By those neighbours, the K polyhedra share edges with one another and form isolated groups; the Np polyhedra share edges with one another and form isolated groups. All the bonds between cations and anions together form a three-dimensional network.

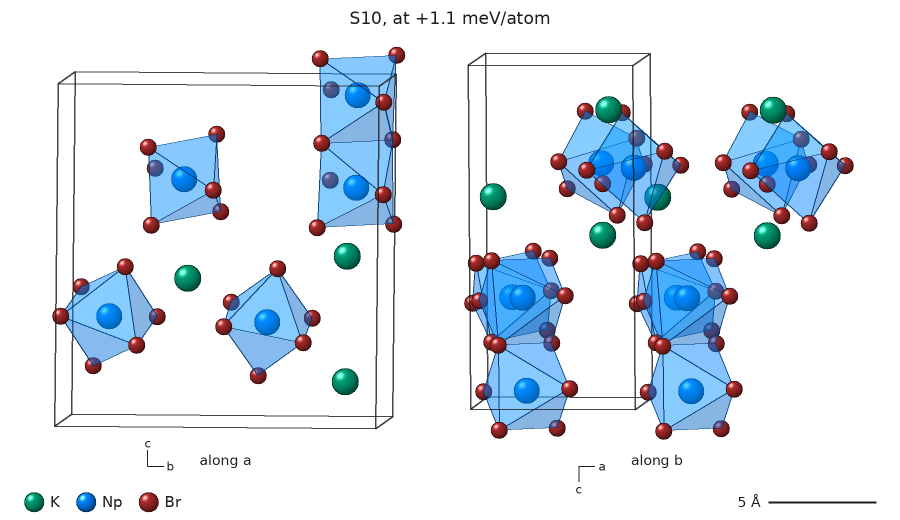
S10, at +1.1 meV/atom, seen along a (left) and along b (right), with its conventional cell outlined. Polyhedra are drawn round Np, and the bonds of K are left out.

S11, with 36 atoms in the cell that was calculated:
P1; a 11.561, b 13.486, c 13.850, α 74.0, β 68.2, γ 84.3
K 0.698 0.440 0.051
K 0.207 0.449 0.054
K 0.006 0.290 0.532
Np 0.739 0.000 0.715
Np 0.095 0.376 0.800
Np 0.819 0.540 0.337
Np 0.388 0.207 0.259
Np 0.492 0.735 0.879
Br 0.974 0.025 0.575
Br 0.817 0.955 0.879
Br 0.654 0.040 0.557
Br 0.713 0.199 0.720
Br 0.832 0.741 0.305
Br 0.748 0.514 0.548
Br 0.518 0.532 0.879
Br 0.584 0.696 0.037
Br 0.147 0.224 0.272
Br 0.314 0.188 0.470
Br 0.122 0.561 0.825
Br 0.989 0.305 0.017
Br 0.740 0.785 0.727
Br 0.410 0.777 0.718
Br 0.194 0.448 0.586
Br 0.868 0.431 0.792
Br 0.809 0.336 0.371
Br 0.585 0.556 0.348
Br 0.379 0.006 0.294
Br 0.627 0.200 0.241
Br 0.066 0.192 0.775
Br 0.317 0.323 0.813
Br 0.058 0.522 0.323
Br 0.896 0.564 0.122
Br 0.460 0.233 0.047
Br 0.393 0.416 0.222
Br 0.491 0.950 0.866
Br 0.258 0.709 0.023
K has 7 to 10 Br at 3.42–4.02 Å; Np has 6 Br at 2.63–2.86 Å.
Volume 53.53 Å³/atom. Energy +1.2 meV/atom.
By those neighbours, the K polyhedra share edges with one another and form chains; the Np polyhedra share edges with one another and form isolated groups. All the bonds between cations and anions together form a three-dimensional network.

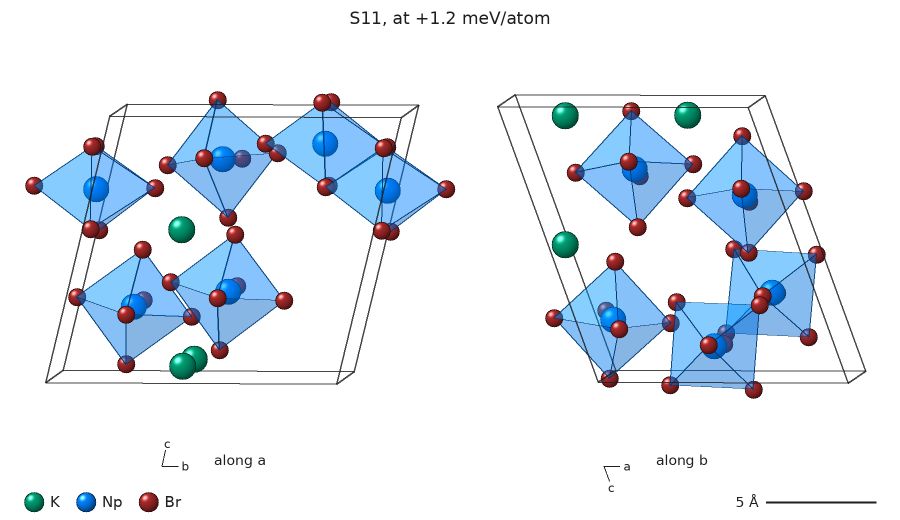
S11, at +1.2 meV/atom, seen along a (left) and along b (right), with its conventional cell outlined. Polyhedra are drawn round Np, and the bonds of K are left out.

S12, with 36 atoms in the cell that was calculated:
P1; a 11.646, b 13.734, c 13.984, α 72.3, β 83.7, γ 67.6
K 0.302 0.930 0.549
K 0.791 0.942 0.542
K 0.001 0.472 0.715
Np 0.265 0.288 0.000
Np 0.909 0.201 0.623
Np 0.177 0.672 0.460
Np 0.615 0.744 0.790
Np 0.509 0.124 0.261
Br 0.025 0.420 0.974
Br 0.205 0.114 0.040
Br 0.331 0.459 0.966
Br 0.301 0.293 0.807
Br 0.165 0.692 0.268
Br 0.251 0.455 0.504
Br 0.477 0.117 0.458
Br 0.434 0.955 0.297
Br 0.856 0.727 0.771
Br 0.686 0.528 0.822
Br 0.815 0.196 0.458
Br 0.006 0.978 0.682
Br 0.257 0.268 0.211
Br 0.574 0.296 0.223
Br 0.817 0.421 0.563
Br 0.120 0.202 0.524
Br 0.188 0.652 0.656
Br 0.409 0.665 0.441
Br 0.621 0.718 0.984
Br 0.375 0.768 0.799
Br 0.004 0.205 0.787
Br 0.703 0.197 0.720
Br 0.940 0.683 0.484
Br 0.093 0.894 0.420
Br 0.549 0.961 0.750
Br 0.610 0.772 0.589
Br 0.517 0.145 0.051
Br 0.747 0.987 0.287
K has 8 or 9 Br at 3.41–4.07 Å; Np has 6 Br at 2.63–2.86 Å.
Volume 54.73 Å³/atom. Energy +1.4 meV/atom.
By those neighbours, the K polyhedra share edges with one another and form chains; the Np polyhedra share edges with one another and form isolated groups. All the bonds between cations and anions together form a three-dimensional network.

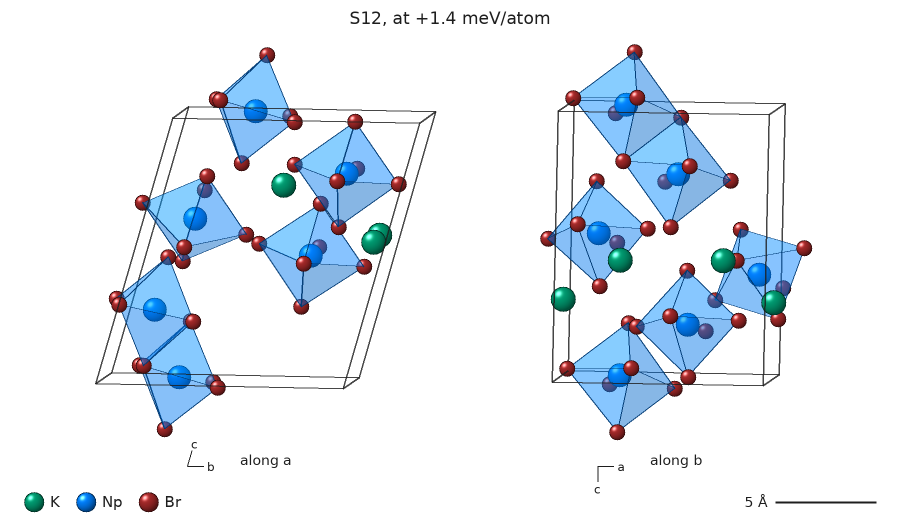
S12, at +1.4 meV/atom, seen along a (left) and along b (right), with its conventional cell outlined. Polyhedra are drawn round Np, and the bonds of K are left out.

S13, with 36 atoms in the cell that was calculated:
P1; a 11.565, b 13.737, c 14.276, α 71.4, β 83.5, γ 67.8
K 0.295 0.925 0.550
K 0.788 0.937 0.541
K 0.011 0.465 0.716
Np 0.265 0.289 0.002
Np 0.908 0.196 0.628
Np 0.175 0.671 0.459
Np 0.614 0.742 0.788
Np 0.502 0.123 0.265
Br 0.024 0.418 0.970
Br 0.208 0.112 0.039
Br 0.327 0.462 0.973
Br 0.312 0.296 0.813
Br 0.157 0.690 0.272
Br 0.248 0.453 0.508
Br 0.463 0.112 0.458
Br 0.428 0.953 0.297
Br 0.858 0.719 0.767
Br 0.679 0.526 0.825
Br 0.765 0.205 0.488
Br 0.999 0.973 0.679
Br 0.250 0.267 0.209
Br 0.568 0.295 0.231
Br 0.821 0.417 0.575
Br 0.093 0.199 0.497
Br 0.190 0.653 0.651
Br 0.408 0.663 0.436
Br 0.623 0.718 0.978
Br 0.370 0.771 0.799
Br 0.052 0.188 0.766
Br 0.726 0.192 0.757
Br 0.936 0.681 0.487
Br 0.091 0.894 0.415
Br 0.555 0.959 0.744
Br 0.605 0.768 0.591
Br 0.518 0.147 0.058
Br 0.741 0.986 0.293
K has 7 or 9 Br at 3.42–3.86 Å; Np has 6 Br at 2.63–2.86 Å.
Volume 55.29 Å³/atom. Energy +1.5 meV/atom.
By those neighbours, the K polyhedra share edges with one another and form chains; the Np polyhedra share edges with one another and form isolated groups. All the bonds between cations and anions together form a three-dimensional network.

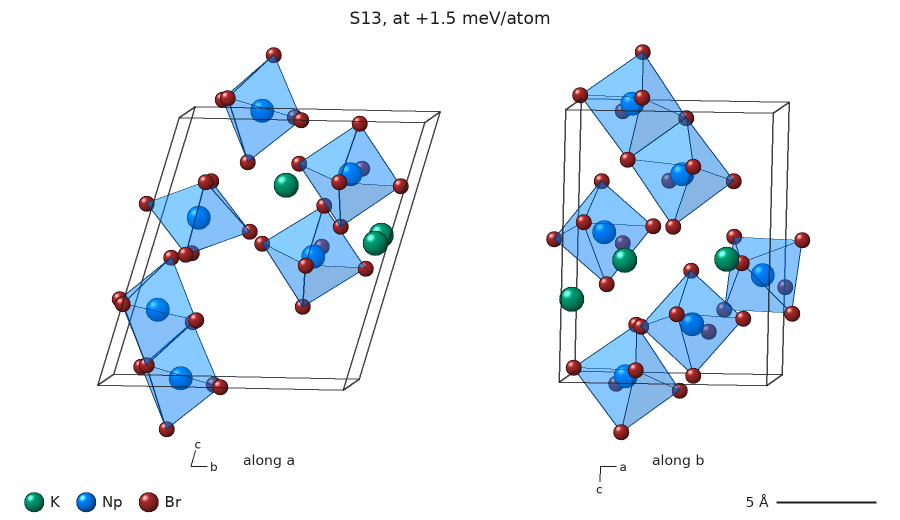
S13, at +1.5 meV/atom, seen along a (left) and along b (right), with its conventional cell outlined. Polyhedra are drawn round Np, and the bonds of K are left out.

S14, with 36 atoms in the cell that was calculated:
P1; a 11.414, b 14.099, c 14.268, α 99.9, β 93.5, γ 108.4
K 0.713 0.947 0.484
K 0.212 0.960 0.540
K 0.005 0.489 0.290
Np 0.735 0.300 0.012
Np 0.073 0.205 0.411
Np 0.871 0.687 0.543
Np 0.370 0.764 0.229
Np 0.546 0.092 0.746
Br 0.896 0.491 0.055
Br 0.920 0.228 0.989
Br 0.545 0.368 0.026
Br 0.740 0.279 0.195
Br 0.993 0.848 0.684
Br 0.831 0.564 0.666
Br 0.542 0.107 0.558
Br 0.743 0.028 0.734
Br 0.130 0.745 0.225
Br 0.314 0.567 0.240
Br 0.184 0.069 0.348
Br 0.021 0.120 0.567
Br 0.711 0.298 0.810
Br 0.350 0.157 0.755
Br 0.122 0.286 0.256
Br 0.286 0.331 0.506
Br 0.754 0.532 0.397
Br 0.657 0.722 0.570
Br 0.345 0.712 0.041
Br 0.610 0.782 0.239
Br 0.961 0.341 0.473
Br 0.855 0.076 0.316
Br 0.089 0.658 0.513
Br 0.915 0.816 0.417
Br 0.427 0.958 0.220
Br 0.396 0.815 0.423
Br 0.564 0.098 0.948
Br 0.391 0.898 0.708
K has 8 or 9 Br at 3.41–3.98 Å; Np has 6 Br at 2.63–2.87 Å.
Volume 59.15 Å³/atom. Energy +1.6 meV/atom.
By those neighbours, the K polyhedra share corners and edges with one another and form chains; the Np polyhedra share edges with one another and form isolated groups. All the bonds between cations and anions together form a three-dimensional network.

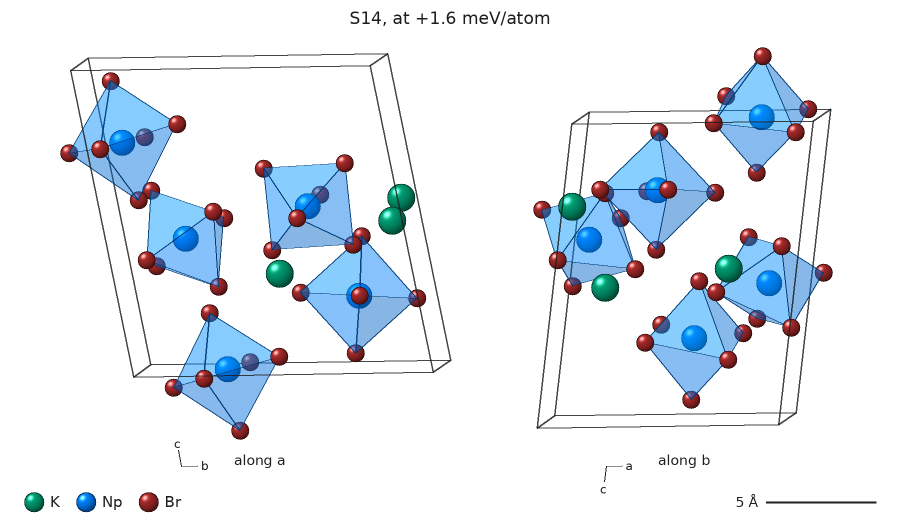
S14, at +1.6 meV/atom, seen along a (left) and along b (right), with its conventional cell outlined. Polyhedra are drawn round Np, and the bonds of K are left out.

S15, with 36 atoms in the cell that was calculated:
P1; a 7.680, b 15.350, c 15.876, α 88.6, β 88.5, γ 85.1
K 0.796 0.886 0.493
K 0.039 0.351 0.424
K 0.823 0.887 0.133
Np 0.323 0.887 0.948
Np 0.938 0.640 0.307
Np 0.292 0.892 0.676
Np 0.690 0.137 0.315
Np 0.273 0.394 0.697
Br 0.602 0.980 0.936
Br 0.045 0.793 0.958
Br 0.174 0.996 0.065
Br 0.493 0.775 0.057
Br 0.453 0.786 0.808
Br 0.607 0.092 0.160
Br 0.669 0.767 0.312
Br 0.455 0.241 0.702
Br 0.475 0.026 0.384
Br 0.546 0.469 0.748
Br 0.145 0.760 0.246
Br 0.163 0.993 0.817
Br 0.089 0.547 0.692
Br 0.208 0.517 0.303
Br 0.775 0.183 0.470
Br 0.121 0.004 0.568
Br 0.380 0.419 0.536
Br 0.017 0.679 0.464
Br 0.431 0.266 0.313
Br 0.009 0.802 0.689
Br 0.858 0.605 0.151
Br 0.573 0.984 0.665
Br 0.949 0.005 0.317
Br 0.168 0.371 0.854
Br 0.996 0.319 0.643
Br 0.732 0.520 0.368
Br 0.913 0.247 0.248
Br 0.438 0.782 0.559
K has 7 or 8 Br at 3.43–3.78 Å; Np has 6 Br at 2.63–2.87 Å.
Volume 51.77 Å³/atom. Energy +1.6 meV/atom.
By those neighbours, the K polyhedra share edges with one another and form isolated groups; the Np polyhedra share edges with one another and form isolated groups. All the bonds between cations and anions together form a three-dimensional network.

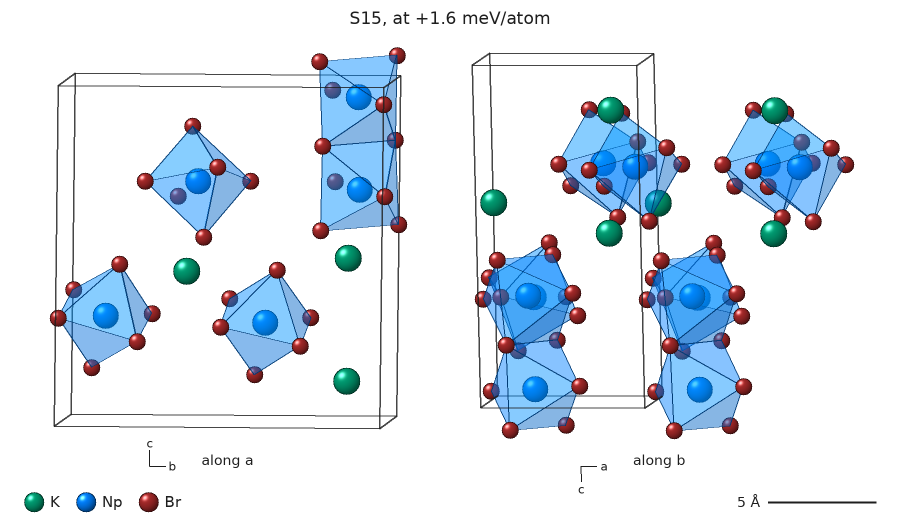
S15, at +1.6 meV/atom, seen along a (left) and along b (right), with its conventional cell outlined. Polyhedra are drawn round Np, and the bonds of K are left out.

S16, with 36 atoms in the cell that was calculated:
P1; a 11.092, b 14.356, c 14.742, α 74.8, β 88.5, γ 67.6
K 0.276 0.971 0.539
K 0.773 0.973 0.558
K 0.004 0.452 0.716
Np 0.252 0.278 0.012
Np 0.913 0.198 0.631
Np 0.196 0.641 0.474
Np 0.630 0.751 0.757
Np 0.486 0.119 0.280
Br 0.011 0.426 0.959
Br 0.157 0.130 0.044
Br 0.352 0.421 0.987
Br 0.300 0.261 0.836
Br 0.141 0.725 0.291
Br 0.296 0.452 0.449
Br 0.444 0.134 0.459
Br 0.376 0.977 0.309
Br 0.886 0.714 0.746
Br 0.677 0.554 0.758
Br 0.667 0.210 0.627
Br 0.941 0.148 0.464
Br 0.233 0.278 0.206
Br 0.584 0.265 0.248
Br 0.894 0.243 0.797
Br 0.832 0.401 0.543
Br 0.248 0.557 0.660
Br 0.426 0.654 0.461
Br 0.657 0.699 0.942
Br 0.373 0.792 0.759
Br 0.162 0.183 0.633
Br 0.995 0.992 0.718
Br 0.960 0.630 0.488
Br 0.091 0.836 0.501
Br 0.581 0.951 0.749
Br 0.603 0.806 0.565
Br 0.503 0.119 0.086
Br 0.727 0.968 0.328
K has 8 or 9 Br at 3.45–4.08 Å; Np has 6 Br at 2.63–2.87 Å.
Volume 57.98 Å³/atom. Energy +1.6 meV/atom.
By those neighbours, the K polyhedra share corners, edges and faces with one another and form sheets; the Np polyhedra share edges with one another and form isolated groups. All the bonds between cations and anions together form a three-dimensional network.

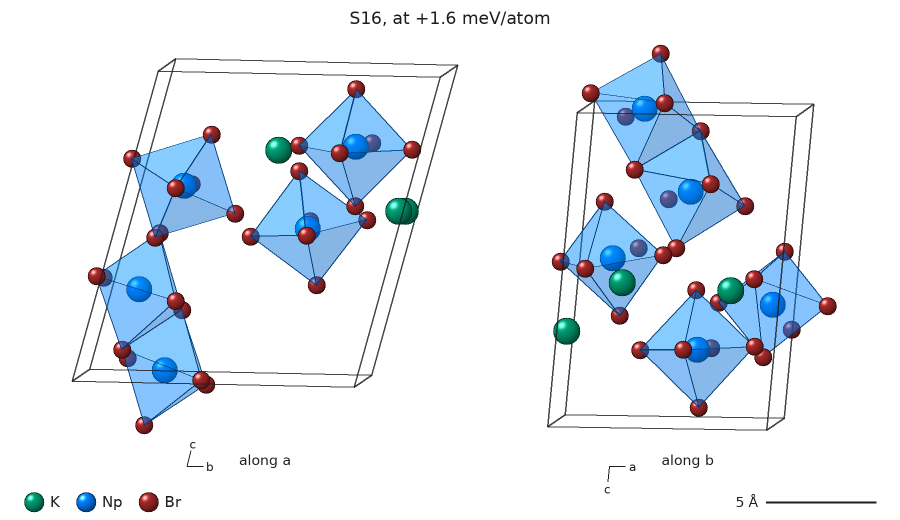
S16, at +1.6 meV/atom, seen along a (left) and along b (right), with its conventional cell outlined. Polyhedra are drawn round Np, and the bonds of K are left out.

S17, with 36 atoms in the cell that was calculated:
P1; a 11.271, b 14.190, c 14.406, α 101.9, β 92.5, γ 108.3
K 0.703 0.941 0.471
K 0.206 0.961 0.539
K 0.992 0.471 0.295
Np 0.729 0.291 0.015
Np 0.070 0.199 0.409
Np 0.861 0.684 0.538
Np 0.374 0.767 0.218
Np 0.541 0.089 0.744
Br 0.894 0.481 0.067
Br 0.916 0.217 0.988
Br 0.538 0.360 0.033
Br 0.727 0.264 0.193
Br 0.984 0.847 0.679
Br 0.078 0.646 0.512
Br 0.539 0.105 0.559
Br 0.739 0.023 0.726
Br 0.142 0.772 0.198
Br 0.283 0.567 0.213
Br 0.199 0.072 0.351
Br 0.012 0.114 0.561
Br 0.709 0.293 0.816
Br 0.343 0.155 0.758
Br 0.128 0.282 0.259
Br 0.276 0.333 0.513
Br 0.741 0.526 0.392
Br 0.809 0.567 0.660
Br 0.375 0.724 0.031
Br 0.607 0.761 0.241
Br 0.941 0.325 0.468
Br 0.861 0.062 0.306
Br 0.916 0.807 0.412
Br 0.647 0.726 0.561
Br 0.467 0.964 0.226
Br 0.376 0.809 0.410
Br 0.555 0.089 0.943
Br 0.383 0.895 0.699
K has 7 or 8 Br at 3.41–3.64 Å; Np has 6 Br at 2.63–2.87 Å.
Volume 59.04 Å³/atom. Energy +1.7 meV/atom.
By those neighbours, the K polyhedra share edges with one another and form isolated groups and chains; the Np polyhedra share edges with one another and form isolated groups. All the bonds between cations and anions together form a three-dimensional network.

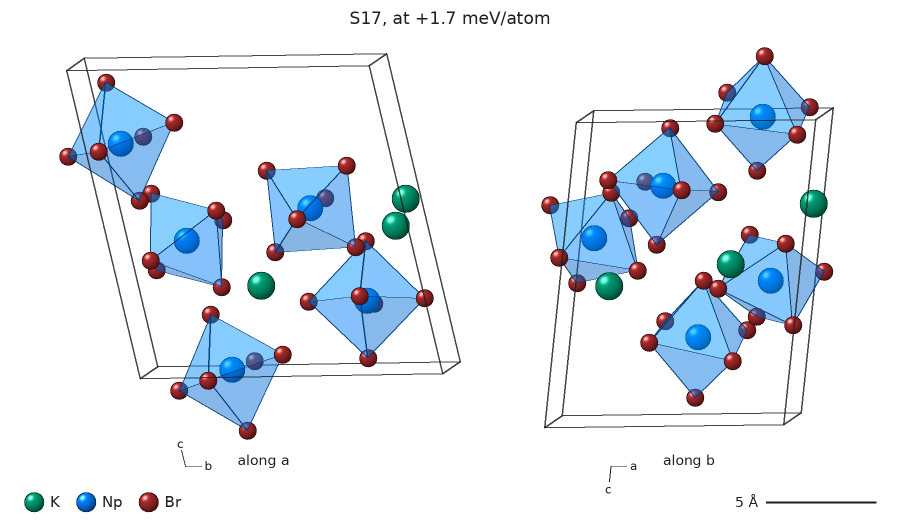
S17, at +1.7 meV/atom, seen along a (left) and along b (right), with its conventional cell outlined. Polyhedra are drawn round Np, and the bonds of K are left out.

S18, with 36 atoms in the cell that was calculated:
P1; a 11.171, b 14.222, c 14.672, α 100.3, β 92.3, γ 108.5
K 0.709 0.952 0.482
K 0.208 0.979 0.548
K 0.991 0.479 0.283
Np 0.730 0.285 0.009
Np 0.070 0.210 0.407
Np 0.862 0.687 0.529
Np 0.365 0.753 0.233
Np 0.544 0.090 0.746
Br 0.894 0.474 0.053
Br 0.920 0.213 0.984
Br 0.536 0.351 0.026
Br 0.730 0.260 0.185
Br 0.985 0.835 0.674
Br 0.806 0.554 0.639
Br 0.548 0.118 0.567
Br 0.744 0.024 0.728
Br 0.117 0.724 0.220
Br 0.322 0.575 0.284
Br 0.207 0.088 0.359
Br 0.016 0.131 0.563
Br 0.714 0.292 0.815
Br 0.344 0.155 0.762
Br 0.121 0.285 0.253
Br 0.274 0.351 0.500
Br 0.743 0.543 0.380
Br 0.647 0.726 0.557
Br 0.348 0.665 0.057
Br 0.613 0.783 0.251
Br 0.933 0.332 0.456
Br 0.862 0.068 0.313
Br 0.080 0.650 0.498
Br 0.924 0.825 0.418
Br 0.410 0.931 0.187
Br 0.384 0.843 0.415
Br 0.557 0.084 0.940
Br 0.384 0.898 0.698
K has 8 Br at 3.43–3.69 Å; Np has 6 Br at 2.63–2.87 Å.
Volume 60.08 Å³/atom. Energy +1.8 meV/atom.
By those neighbours, the K polyhedra share edges with one another and form isolated groups and chains; the Np polyhedra share edges with one another and form isolated groups. All the bonds between cations and anions together form a three-dimensional network.

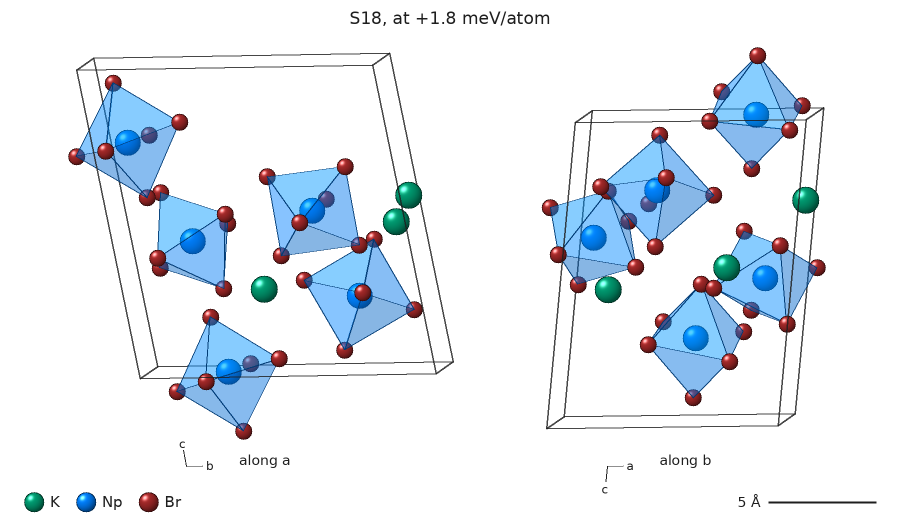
S18, at +1.8 meV/atom, seen along a (left) and along b (right), with its conventional cell outlined. Polyhedra are drawn round Np, and the bonds of K are left out.

S19, with 36 atoms in the cell that was calculated:
P1; a 11.315, b 14.475, c 14.853, α 97.6, β 106.4, γ 111.5
K 0.755 0.958 0.493
K 0.267 0.992 0.451
K 0.977 0.476 0.300
Np 0.614 0.300 0.984
Np 0.062 0.193 0.379
Np 0.893 0.677 0.548
Np 0.320 0.758 0.252
Np 0.668 0.137 0.743
Br 0.872 0.438 0.041
Br 0.920 0.280 0.798
Br 0.535 0.449 0.999
Br 0.651 0.286 0.168
Br 0.045 0.826 0.710
Br 0.851 0.539 0.648
Br 0.410 0.997 0.692
Br 0.755 0.987 0.726
Br 0.067 0.717 0.251
Br 0.283 0.567 0.260
Br 0.799 0.135 0.352
Br 0.096 0.123 0.542
Br 0.621 0.144 0.555
Br 0.584 0.296 0.786
Br 0.029 0.261 0.218
Br 0.002 0.006 0.273
Br 0.740 0.529 0.382
Br 0.674 0.701 0.555
Br 0.227 0.700 0.060
Br 0.574 0.803 0.257
Br 0.324 0.244 0.408
Br 0.122 0.380 0.485
Br 0.113 0.654 0.537
Br 0.935 0.818 0.444
Br 0.357 0.952 0.249
Br 0.413 0.819 0.449
Br 0.361 0.159 0.925
Br 0.700 0.141 0.943
K has 8 or 9 Br at 3.42–4.03 Å; Np has 6 Br at 2.63–2.87 Å.
Volume 58.18 Å³/atom. Energy +1.8 meV/atom.

S20, with 36 atoms in the cell that was calculated:
P1; a 11.351, b 14.175, c 14.861, α 104.0, β 91.2, γ 111.3
K 0.713 0.973 0.480
K 0.237 0.982 0.447
K 0.000 0.471 0.289
Np 0.752 0.297 0.993
Np 0.069 0.190 0.371
Np 0.802 0.619 0.511
Np 0.374 0.763 0.254
Np 0.520 0.134 0.725
Br 0.987 0.445 0.046
Br 0.845 0.148 0.966
Br 0.653 0.441 0.011
Br 0.711 0.284 0.167
Br 0.819 0.620 0.688
Br 0.557 0.581 0.510
Br 0.559 0.145 0.547
Br 0.626 0.989 0.704
Br 0.125 0.731 0.258
Br 0.324 0.562 0.247
Br 0.318 0.233 0.398
Br 0.040 0.123 0.529
Br 0.766 0.293 0.800
Br 0.424 0.281 0.747
Br 0.094 0.254 0.214
Br 0.104 0.385 0.469
Br 0.785 0.616 0.332
Br 0.857 0.828 0.562
Br 0.347 0.718 0.070
Br 0.624 0.804 0.258
Br 0.817 0.143 0.345
Br 0.033 0.994 0.274
Br 0.755 0.415 0.460
Br 0.051 0.660 0.510
Br 0.423 0.966 0.266
Br 0.400 0.811 0.444
Br 0.506 0.138 0.918
Br 0.285 0.982 0.675
K has 7 to 9 Br at 3.40–3.80 Å; Np has 6 Br at 2.63–2.87 Å.
Volume 59.59 Å³/atom. Energy +1.8 meV/atom.

S21, with 36 atoms in the cell that was calculated:
P1; a 11.489, b 14.064, c 14.092, α 101.3, β 107.4, γ 93.8
K 0.290 0.526 0.060
K 0.789 0.481 0.057
K 0.997 0.711 0.514
Np 0.278 0.990 0.695
Np 0.936 0.597 0.805
Np 0.121 0.447 0.309
Np 0.630 0.775 0.249
Np 0.461 0.263 0.906
Br 0.126 0.940 0.502
Br 0.090 0.017 0.763
Br 0.471 0.970 0.632
Br 0.267 0.805 0.718
Br 0.992 0.314 0.139
Br 0.144 0.312 0.417
Br 0.470 0.456 0.901
Br 0.259 0.274 0.964
Br 0.864 0.769 0.255
Br 0.697 0.780 0.449
Br 0.835 0.672 0.948
Br 0.983 0.442 0.891
Br 0.308 0.195 0.698
Br 0.661 0.255 0.847
Br 0.890 0.753 0.723
Br 0.720 0.502 0.687
Br 0.244 0.585 0.475
Br 0.330 0.414 0.270
Br 0.666 0.968 0.291
Br 0.396 0.776 0.243
Br 0.037 0.526 0.663
Br 0.156 0.692 0.927
Br 0.907 0.484 0.343
Br 0.094 0.586 0.197
Br 0.563 0.768 0.051
Br 0.596 0.577 0.209
Br 0.441 0.058 0.899
Br 0.605 0.300 0.102
K has 8 or 9 Br at 3.43–3.83 Å; Np has 6 Br at 2.63–2.87 Å.
Volume 58.67 Å³/atom. Energy +1.9 meV/atom.

S22, with 36 atoms in the cell that was calculated:
P1; a 11.568, b 13.338, c 14.823, α 101.8, β 105.7, γ 114.1
K 0.815 0.528 0.540
K 0.329 0.519 0.536
K 0.096 0.154 0.667
Np 0.505 0.195 0.974
Np 0.711 0.835 0.597
Np 0.305 0.154 0.425
Np 0.131 0.523 0.783
Np 0.881 0.459 0.231
Br 0.577 0.322 0.864
Br 0.251 0.170 0.907
Br 0.449 0.005 0.833
Br 0.439 0.074 0.089
Br 0.510 0.361 0.574
Br 0.327 0.260 0.293
Br 0.134 0.481 0.299
Br 0.935 0.649 0.375
Br 0.331 0.716 0.933
Br 0.093 0.407 0.907
Br 0.827 0.040 0.747
Br 0.463 0.820 0.549
Br 0.949 0.584 0.119
Br 0.785 0.249 0.067
Br 0.958 0.844 0.644
Br 0.767 0.951 0.474
Br 0.104 0.956 0.282
Br 0.490 0.095 0.403
Br 0.943 0.585 0.799
Br 0.928 0.326 0.627
Br 0.592 0.625 0.445
Br 0.657 0.717 0.720
Br 0.117 0.218 0.451
Br 0.282 0.053 0.563
Br 0.168 0.636 0.651
Br 0.316 0.456 0.756
Br 0.601 0.406 0.136
Br 0.802 0.327 0.340
K has 8 Br at 3.42–3.73 Å; Np has 6 Br at 2.63–2.87 Å.
Volume 52.12 Å³/atom. Energy +2.0 meV/atom.

S23, with 36 atoms in the cell that was calculated:
P1; a 11.471, b 14.327, c 15.767, α 106.6, β 98.5, γ 110.9
K 0.706 0.940 0.485
K 0.202 0.939 0.487
K 0.839 0.347 0.336
Np 0.676 0.230 0.022
Np 0.082 0.208 0.440
Np 0.858 0.676 0.524
Np 0.338 0.790 0.211
Np 0.600 0.098 0.725
Br 0.832 0.425 0.150
Br 0.867 0.169 0.038
Br 0.482 0.286 0.998
Br 0.590 0.149 0.146
Br 0.678 0.737 0.579
Br 0.859 0.582 0.646
Br 0.688 0.182 0.603
Br 0.799 0.043 0.747
Br 0.229 0.872 0.112
Br 0.229 0.602 0.075
Br 0.114 0.305 0.317
Br 0.332 0.312 0.528
Br 0.751 0.298 0.877
Br 0.398 0.150 0.703
Br 0.825 0.100 0.351
Br 0.033 0.365 0.544
Br 0.038 0.617 0.466
Br 0.668 0.493 0.398
Br 0.542 0.845 0.148
Br 0.451 0.709 0.314
Br 0.043 0.108 0.562
Br 0.125 0.048 0.332
Br 0.049 0.860 0.648
Br 0.860 0.775 0.400
Br 0.449 0.981 0.353
Br 0.131 0.733 0.275
Br 0.523 0.031 0.871
Br 0.451 0.898 0.594
K has 7 to 9 Br at 3.39–3.81 Å; Np has 6 Br at 2.63–2.86 Å.
Volume 61.85 Å³/atom. Energy +2.0 meV/atom.

S24, with 36 atoms in the cell that was calculated:
P1; a 11.871, b 13.743, c 14.205, α 99.3, β 110.5, γ 90.7
K 0.297 0.515 0.072
K 0.831 0.517 0.083
K 0.000 0.698 0.516
Np 0.228 0.999 0.700
Np 0.941 0.609 0.813
Np 0.161 0.444 0.328
Np 0.634 0.756 0.238
Np 0.446 0.269 0.873
Br 0.011 0.958 0.551
Br 0.131 0.008 0.841
Br 0.332 0.998 0.563
Br 0.266 0.808 0.708
Br 0.051 0.320 0.152
Br 0.191 0.298 0.431
Br 0.409 0.462 0.874
Br 0.217 0.208 0.713
Br 0.870 0.749 0.261
Br 0.690 0.743 0.435
Br 0.861 0.701 0.956
Br 0.987 0.452 0.911
Br 0.545 0.268 0.734
Br 0.665 0.297 0.023
Br 0.897 0.765 0.719
Br 0.722 0.529 0.704
Br 0.262 0.575 0.501
Br 0.373 0.422 0.305
Br 0.660 0.950 0.285
Br 0.401 0.757 0.215
Br 0.023 0.518 0.670
Br 0.164 0.690 0.924
Br 0.941 0.471 0.343
Br 0.128 0.596 0.221
Br 0.578 0.763 0.042
Br 0.609 0.555 0.191
Br 0.457 0.060 0.857
Br 0.339 0.267 0.012
K has 8 Br at 3.40–3.79 Å; Np has 6 Br at 2.63–2.87 Å.
Volume 59.32 Å³/atom. Energy +2.0 meV/atom.

S25, with 36 atoms in the cell that was calculated:
P1; a 11.799, b 13.790, c 15.678, α 89.7, β 69.4, γ 65.2
K 0.808 0.430 0.496
K 0.291 0.518 0.533
K 0.290 0.137 0.675
Np 0.346 0.165 0.993
Np 0.294 0.824 0.606
Np 0.658 0.192 0.467
Np 0.896 0.485 0.739
Np 0.168 0.425 0.224
Br 0.370 0.304 0.880
Br 0.229 0.099 0.901
Br 0.598 0.024 0.895
Br 0.320 0.032 0.111
Br 0.671 0.339 0.355
Br 0.767 0.039 0.323
Br 0.279 0.500 0.315
Br 0.908 0.562 0.322
Br 0.148 0.426 0.735
Br 0.988 0.291 0.637
Br 0.086 0.995 0.728
Br 0.131 0.800 0.534
Br 0.188 0.559 0.106
Br 0.428 0.262 0.106
Br 0.458 0.846 0.676
Br 0.339 0.957 0.488
Br 0.636 0.053 0.585
Br 0.903 0.149 0.463
Br 0.835 0.403 0.892
Br 0.652 0.540 0.735
Br 0.504 0.649 0.482
Br 0.248 0.690 0.723
Br 0.407 0.240 0.474
Br 0.546 0.354 0.612
Br 0.810 0.675 0.835
Br 0.961 0.565 0.579
Br 0.086 0.327 0.112
Br 0.150 0.284 0.340
K has 8 or 9 Br at 3.41–3.99 Å; Np has 6 Br at 2.63–2.86 Å.
Volume 59.38 Å³/atom. Energy +2.1 meV/atom.

S101, with 36 atoms in the cell that was calculated:
P1; a 7.918, b 14.674, c 15.623, α 95.7, β 91.3, γ 100.5
K 0.867 0.139 0.504
K 0.786 0.571 0.521
K 0.816 0.105 0.877
Np 0.310 0.096 0.052
Np 0.947 0.377 0.734
Np 0.355 0.127 0.331
Np 0.714 0.846 0.653
Np 0.179 0.603 0.290
Br 0.564 0.998 0.044
Br 0.057 0.195 0.064
Br 0.117 0.972 0.935
Br 0.462 0.202 0.935
Br 0.497 0.220 0.188
Br 0.655 0.859 0.821
Br 0.701 0.222 0.694
Br 0.154 0.700 0.442
Br 0.469 0.942 0.627
Br 0.432 0.734 0.253
Br 0.180 0.268 0.740
Br 0.175 0.999 0.193
Br 0.204 0.507 0.142
Br 0.184 0.527 0.773
Br 0.772 0.833 0.486
Br 0.194 0.024 0.448
Br 0.404 0.516 0.362
Br 0.003 0.385 0.563
Br 0.489 0.685 0.628
Br 0.100 0.225 0.332
Br 0.892 0.364 0.900
Br 0.611 0.029 0.326
Br 0.948 0.007 0.678
Br 0.954 0.689 0.220
Br 0.920 0.471 0.329
Br 0.707 0.482 0.722
Br 0.964 0.750 0.679
Br 0.547 0.259 0.443
K has 7 or 8 Br at 3.42–3.97 Å; Np has 6 Br at 2.63–2.87 Å.
Volume 49.28 Å³/atom. Energy +3.3 meV/atom.
By those neighbours, the K polyhedra share corners and edges with one another and form isolated groups; the Np polyhedra share edges with one another and form isolated groups. All the bonds between cations and anions together form a three-dimensional network.

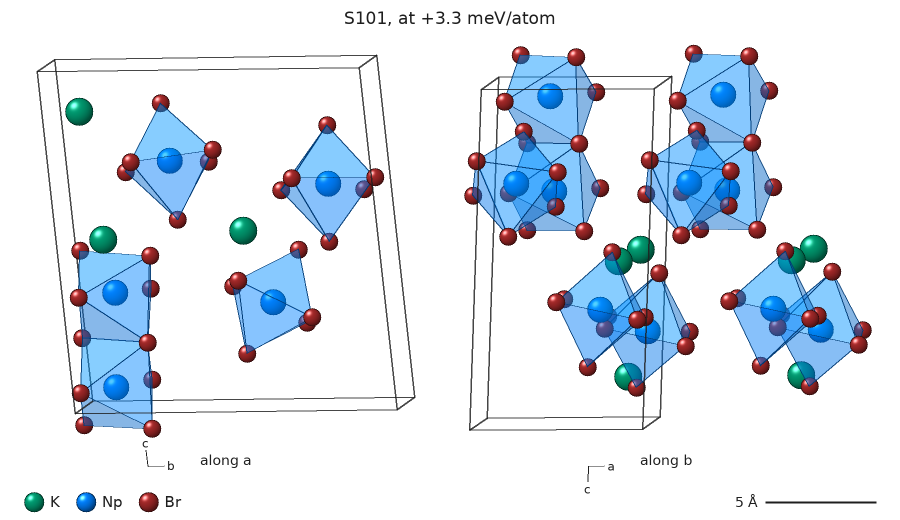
S101, at +3.3 meV/atom, seen along a (left) and along b (right), with its conventional cell outlined. Polyhedra are drawn round Np, and the bonds of K are left out.

S151, with 36 atoms in the cell that was calculated:
P1; a 11.950, b 13.989, c 15.753, α 91.5, β 110.3, γ 110.8
K 0.769 0.525 0.495
K 0.287 0.496 0.467
K 0.353 0.891 0.287
Np 0.247 0.808 0.992
Np 0.374 0.219 0.401
Np 0.643 0.806 0.536
Np 0.914 0.507 0.249
Np 0.148 0.568 0.767
Br 0.288 0.676 0.106
Br 0.104 0.851 0.074
Br 0.469 0.957 0.108
Br 0.206 0.936 0.875
Br 0.620 0.625 0.604
Br 0.819 0.914 0.696
Br 0.289 0.518 0.686
Br 0.918 0.415 0.669
Br 0.097 0.452 0.230
Br 0.867 0.567 0.087
Br 0.325 0.128 0.234
Br 0.130 0.200 0.351
Br 0.199 0.449 0.890
Br 0.370 0.741 0.889
Br 0.622 0.246 0.451
Br 0.319 0.034 0.455
Br 0.659 0.979 0.463
Br 0.827 0.791 0.484
Br 0.738 0.319 0.172
Br 0.733 0.564 0.272
Br 0.424 0.314 0.568
Br 0.433 0.406 0.345
Br 0.453 0.812 0.585
Br 0.460 0.694 0.372
Br 0.964 0.446 0.416
Br 0.094 0.698 0.332
Br 0.025 0.641 0.866
Br 0.098 0.692 0.646
K has 8 Br at 3.44–3.96 Å; Np has 6 Br at 2.63–2.87 Å.
Volume 63.18 Å³/atom. Energy +4.1 meV/atom.
By those neighbours, the K polyhedra share corners and edges with one another and form chains; the Np polyhedra share edges with one another and form isolated groups. All the bonds between cations and anions together form a three-dimensional network.

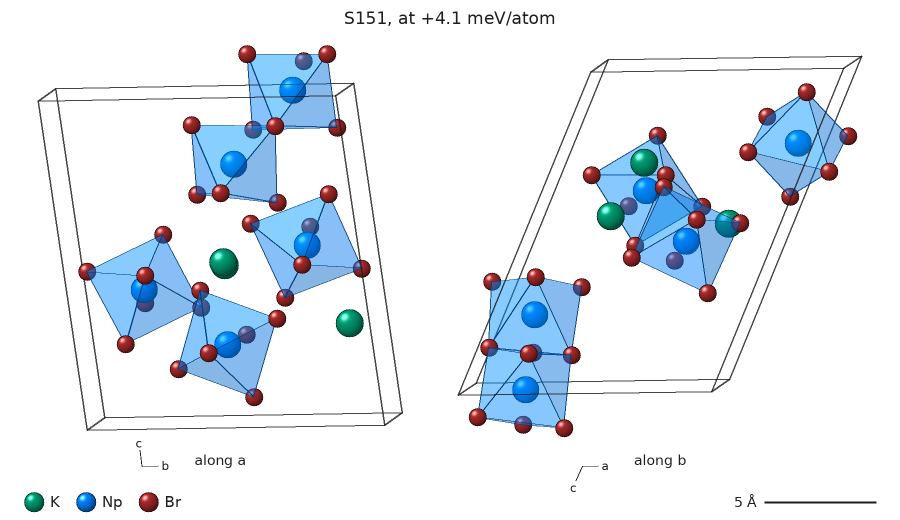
S151, at +4.1 meV/atom, seen along a (left) and along b (right), with its conventional cell outlined. Polyhedra are drawn round Np, and the bonds of K are left out.

The lowest state's formation energy from the elements is -1.221 eV per atom. It lies at -4.3 meV/atom against the lowest mixture of the competing phases that were tried. At 0 K in this potential, K3Np5Br28 is stable against decomposition into NpBr6, NpBr4 and K2NpBr6. In this potential, at 100 K K3Np5Br28 is within 5 meV/atom of K2NpBr6, Np2Br10 gas and NpBr6 gas, which is taken as too close to call; at 200, 300, 450, 600 and 750 K it is unstable, and would split into K2NpBr6, Np2Br10 gas and NpBr6 gas; at 900 K it is unstable, and would split into K2NpBr6, NpBr5 gas and NpBr6 gas.
